# Photoelasticity: Mn2NiHgO6, polymorph S2

The nominal charges in Mn2NiHgO6 are Mn +4, Ni +2, Hg +2 and O -2.

The modes are from r²SCAN+rVV10 with a Hubbard U of 5.79 eV on Mn and 5.65 eV on Ni, and the response to a field from HSE06, in our DFT code. The log of the vibrations tells of the spins and the U.

A strain changes the refractive indices. The photoelastic tensor p is the slope of the inverse of ε∞ against the strain.

The relaxed cell was strained in each of the six ways, in both senses, with the atoms held at their fractional places. The stress in GPa, positive in tension, and the forces in eV/Å are from r²SCAN+rVV10 with a Hubbard U of 5.79 eV on Mn and 5.65 eV on Ni on a mesh of 8×8×2 k-points. ε∞ is from HSE06 on a mesh of 5×5×1. Shears are engineering strains, and tensors are listed as xx, yy, zz, yz, xz and xy. Our DFT code returned:

```
strain xx +1%
stress 2.8710 0.8557 0.9137 0.0175 0.0000 0.0000
ε∞ 7.709732 7.571959 6.624236 0.014860 0.000000 0.000000
O1 -0.07298 0.02334 0.00088
O2 0.02140 -0.02165 -0.04123
O3 0.07298 0.02334 0.00088
O4 0.02140 0.02165 0.04123
O5 0.07298 -0.02334 -0.00088
O6 -0.01099 -0.00128 -0.00241
O7 -0.05441 0.01772 0.04654
O8 -0.05441 -0.01772 -0.04654
O9 -0.03777 -0.02057 0.03388
O10 -0.05159 -0.02124 -0.00478
O11 -0.03777 0.02057 -0.03388
O12 -0.05159 0.02124 0.00478
O13 -0.02140 0.02165 0.04123
O14 0.01099 -0.00128 -0.00241
O15 -0.02140 -0.02165 -0.04123
O16 -0.07298 -0.02334 -0.00088
O17 0.01099 0.00128 0.00241
O18 -0.01099 0.00128 0.00241
O19 0.05441 0.01772 0.04654
O20 0.05441 -0.01772 -0.04654
O21 0.05159 0.02124 0.00478
O22 0.03777 0.02057 -0.03388
O23 0.05159 -0.02124 -0.00478
O24 0.03777 -0.02057 0.03388
Mn1 0.00421 -0.04801 0.00379
Mn2 0.00421 0.04801 -0.00379
Mn3 0.01816 -0.05205 0.03601
Mn4 0.01816 0.05205 -0.03601
Mn5 -0.00421 -0.04801 0.00379
Mn6 -0.00421 0.04801 -0.00379
Mn7 -0.01816 -0.05205 0.03601
Mn8 -0.01816 0.05205 -0.03601
Ni1 -0.03024 0.02465 -0.03549
Ni2 -0.03024 -0.02465 0.03549
Ni3 0.03024 0.02465 -0.03549
Ni4 0.03024 -0.02465 0.03549
Hg1 0.06096 0.02045 -0.04497
Hg2 0.06096 -0.02045 0.04497
Hg3 -0.06096 0.02045 -0.04497
Hg4 -0.06096 -0.02045 0.04497

strain xx -1%
stress -3.0751 -0.9017 -1.0100 -0.0153 0.0000 0.0000
ε∞ 7.376074 7.474550 6.550975 0.008211 0.000000 0.000000
O1 0.08503 -0.02303 -0.00572
O2 -0.02719 0.02216 0.04395
O3 -0.08503 -0.02303 -0.00572
O4 -0.02719 -0.02216 -0.04395
O5 -0.08503 0.02303 0.00572
O6 0.00162 0.00004 -0.00376
O7 0.06270 -0.01819 -0.05204
O8 0.06270 0.01819 0.05204
O9 0.04674 0.02245 -0.04022
O10 0.05850 0.02253 0.00791
O11 0.04674 -0.02245 0.04022
O12 0.05850 -0.02253 -0.00791
O13 0.02719 -0.02216 -0.04395
O14 -0.00162 0.00004 -0.00376
O15 0.02719 0.02216 0.04395
O16 0.08503 0.02303 0.00572
O17 -0.00162 -0.00004 0.00376
O18 0.00162 -0.00004 0.00376
O19 -0.06270 -0.01819 -0.05204
O20 -0.06270 0.01819 0.05204
O21 -0.05850 -0.02253 -0.00791
O22 -0.04674 -0.02245 0.04022
O23 -0.05850 0.02253 0.00791
O24 -0.04674 0.02245 -0.04022
Mn1 -0.00104 0.05323 -0.00328
Mn2 -0.00104 -0.05323 0.00328
Mn3 -0.01989 0.05771 -0.03734
Mn4 -0.01989 -0.05771 0.03734
Mn5 0.00104 0.05323 -0.00328
Mn6 0.00104 -0.05323 0.00328
Mn7 0.01989 0.05771 -0.03734
Mn8 0.01989 -0.05771 0.03734
Ni1 0.03706 -0.02669 0.03814
Ni2 0.03706 0.02669 -0.03814
Ni3 -0.03706 -0.02669 0.03814
Ni4 -0.03706 0.02669 -0.03814
Hg1 -0.07067 -0.02249 0.04952
Hg2 -0.07067 0.02249 -0.04952
Hg3 0.07067 -0.02249 0.04952
Hg4 0.07067 0.02249 -0.04952

strain yy +1%
stress 0.8579 2.8689 0.9136 -0.0192 0.0000 0.0000
ε∞ 7.585856 7.695600 6.623866 0.009168 0.000000 0.000000
O1 0.01778 0.01865 -0.02991
O2 -0.01547 -0.04867 0.01402
O3 -0.01778 0.01865 -0.02991
O4 -0.01547 0.04867 -0.01402
O5 -0.01778 -0.01865 0.02991
O6 -0.05547 0.02954 -0.02688
O7 0.02541 0.00240 -0.04197
O8 0.02541 -0.00240 0.04197
O9 0.07150 0.00361 -0.03971
O10 0.05060 -0.01547 0.01013
O11 0.07150 -0.00361 0.03971
O12 0.05060 0.01547 -0.01013
O13 0.01547 0.04867 -0.01402
O14 0.05547 0.02954 -0.02688
O15 0.01547 -0.04867 0.01402
O16 0.01778 -0.01865 0.02991
O17 0.05547 -0.02954 0.02688
O18 -0.05547 -0.02954 0.02688
O19 -0.02541 0.00240 -0.04197
O20 -0.02541 -0.00240 0.04197
O21 -0.05060 0.01547 -0.01013
O22 -0.07150 -0.00361 0.03971
O23 -0.05060 -0.01547 0.01013
O24 -0.07150 0.00361 -0.03971
Mn1 -0.00323 0.04616 0.00377
Mn2 -0.00323 -0.04616 -0.00377
Mn3 -0.01835 0.05002 0.03602
Mn4 -0.01835 -0.05002 -0.03602
Mn5 0.00323 0.04616 0.00377
Mn6 0.00323 -0.04616 -0.00377
Mn7 0.01835 0.05002 0.03602
Mn8 0.01835 -0.05002 -0.03602
Ni1 0.03159 -0.02424 -0.03547
Ni2 0.03159 0.02424 0.03547
Ni3 -0.03159 -0.02424 -0.03547
Ni4 -0.03159 0.02424 0.03547
Hg1 -0.06213 -0.02053 -0.04495
Hg2 -0.06213 0.02053 0.04495
Hg3 0.06213 -0.02053 -0.04495
Hg4 0.06213 0.02053 0.04495

strain yy -1%
stress -0.8996 -3.0773 -1.0098 0.0134 0.0000 0.0000
ε∞ 7.487664 7.363222 6.551316 0.013814 0.000000 0.000000
O1 -0.02227 -0.01625 0.02813
O2 0.02156 0.05027 -0.01955
O3 0.02227 -0.01625 0.02813
O4 0.02156 -0.05027 0.01955
O5 0.02227 0.01625 -0.02813
O6 0.06119 -0.03326 0.02591
O7 -0.02830 -0.00065 0.04871
O8 -0.02830 0.00065 -0.04871
O9 -0.07839 -0.00413 0.04220
O10 -0.05737 0.01500 -0.01041
O11 -0.07839 0.00413 -0.04220
O12 -0.05737 -0.01500 0.01041
O13 -0.02156 -0.05027 0.01955
O14 -0.06119 -0.03326 0.02591
O15 -0.02156 0.05027 -0.01955
O16 -0.02227 0.01625 -0.02813
O17 -0.06119 0.03326 -0.02591
O18 0.06119 0.03326 -0.02591
O19 0.02830 -0.00065 0.04871
O20 0.02830 0.00065 -0.04871
O21 0.05737 -0.01500 0.01041
O22 0.07839 0.00413 -0.04220
O23 0.05737 0.01500 -0.01041
O24 0.07839 -0.00413 0.04220
Mn1 0.00215 -0.05519 -0.00325
Mn2 0.00215 0.05519 0.00325
Mn3 0.01967 -0.05987 -0.03735
Mn4 0.01967 0.05987 0.03735
Mn5 -0.00215 -0.05519 -0.00325
Mn6 -0.00215 0.05519 0.00325
Mn7 -0.01967 -0.05987 -0.03735
Mn8 -0.01967 0.05987 0.03735
Ni1 -0.03559 0.02715 0.03812
Ni2 -0.03559 -0.02715 -0.03812
Ni3 0.03559 0.02715 0.03812
Ni4 0.03559 -0.02715 -0.03812
Hg1 0.06943 0.02244 0.04949
Hg2 0.06943 -0.02244 -0.04949
Hg3 -0.06943 0.02244 0.04949
Hg4 -0.06943 -0.02244 -0.04949

strain zz +1%
stress 0.9318 0.9319 2.6401 0.0000 0.0000 0.0000
ε∞ 7.580569 7.566880 6.657027 0.011582 0.000000 0.000000
O1 -0.02515 -0.01274 0.04057
O2 -0.02360 -0.01543 0.04056
O3 0.02515 -0.01274 0.04057
O4 -0.02360 0.01543 -0.04056
O5 0.02515 0.01274 -0.04057
O6 -0.00155 0.02815 0.04057
O7 0.01709 -0.00493 -0.07150
O8 0.01709 0.00493 0.07150
O9 -0.01282 0.01233 0.07150
O10 -0.00427 0.01726 -0.07150
O11 -0.01282 -0.01233 -0.07150
O12 -0.00427 -0.01726 0.07150
O13 0.02360 0.01543 -0.04056
O14 0.00155 0.02815 0.04057
O15 0.02360 -0.01543 0.04056
O16 -0.02515 0.01274 -0.04057
O17 0.00155 -0.02815 -0.04057
O18 -0.00155 -0.02815 -0.04057
O19 -0.01709 -0.00493 -0.07150
O20 -0.01709 0.00493 0.07150
O21 0.00427 -0.01726 0.07150
O22 0.01282 -0.01233 -0.07150
O23 0.00427 0.01726 -0.07150
O24 0.01282 0.01233 0.07150
Mn1 0.00000 0.00000 -0.06795
Mn2 0.00000 0.00000 0.06795
Mn3 0.00000 0.00000 -0.06488
Mn4 0.00000 0.00000 0.06488
Mn5 0.00000 0.00000 -0.06795
Mn6 0.00000 0.00000 0.06795
Mn7 0.00000 0.00000 -0.06488
Mn8 0.00000 0.00000 0.06488
Ni1 -0.00001 0.00000 0.06825
Ni2 -0.00001 0.00000 -0.06825
Ni3 0.00001 0.00000 0.06825
Ni4 0.00001 0.00000 -0.06825
Hg1 0.00000 0.00000 0.03605
Hg2 0.00000 0.00000 -0.03605
Hg3 0.00000 0.00000 0.03605
Hg4 0.00000 0.00000 -0.03605

strain zz -1%
stress -0.9903 -0.9903 -2.7891 0.0000 0.0000 0.0000
ε∞ 7.493001 7.479652 6.515631 0.011468 0.000000 0.000000
O1 0.02925 0.01621 -0.04419
O2 0.02865 0.01721 -0.04419
O3 -0.02925 0.01621 -0.04419
O4 0.02865 -0.01721 0.04419
O5 -0.02925 -0.01621 0.04419
O6 0.00058 -0.03342 -0.04419
O7 -0.01945 0.00374 0.07388
O8 -0.01945 -0.00374 -0.07388
O9 0.01296 -0.01498 -0.07387
O10 0.00648 -0.01872 0.07386
O11 0.01296 0.01498 0.07387
O12 0.00648 0.01872 -0.07386
O13 -0.02865 -0.01721 0.04419
O14 -0.00058 -0.03342 -0.04419
O15 -0.02865 0.01721 -0.04419
O16 0.02925 -0.01621 0.04419
O17 -0.00058 0.03342 0.04419
O18 0.00058 0.03342 0.04419
O19 0.01945 0.00374 0.07388
O20 0.01945 -0.00374 -0.07388
O21 -0.00648 0.01872 -0.07386
O22 -0.01296 0.01498 0.07387
O23 -0.00648 -0.01872 0.07386
O24 -0.01296 -0.01498 -0.07387
Mn1 0.00001 0.00000 0.07570
Mn2 0.00001 0.00000 -0.07570
Mn3 0.00001 0.00000 0.07150
Mn4 0.00001 0.00000 -0.07150
Mn5 -0.00001 0.00000 0.07570
Mn6 -0.00001 0.00000 -0.07570
Mn7 -0.00001 0.00000 0.07150
Mn8 -0.00001 0.00000 -0.07150
Ni1 -0.00001 0.00000 -0.07918
Ni2 -0.00001 0.00000 0.07918
Ni3 0.00001 0.00000 -0.07918
Ni4 0.00001 0.00000 0.07918
Hg1 0.00000 0.00000 -0.04722
Hg2 0.00000 0.00000 0.04722
Hg3 0.00000 0.00000 -0.04722
Hg4 0.00000 0.00000 0.04722

strain yz +2%
stress -0.0081 -0.1401 -0.0880 2.0435 0.0000 0.0000
ε∞ 7.541449 7.524749 6.589555 0.097905 0.000000 0.000000
O1 -0.04891 0.05156 -0.07214
O2 -0.00113 0.13085 -0.01017
O3 0.04891 0.05156 -0.07214
O4 -0.00113 -0.13085 0.01017
O5 0.04891 -0.05156 0.07214
O6 -0.04656 0.03754 0.06975
O7 0.01026 -0.26273 -0.04046
O8 0.01026 0.26273 0.04046
O9 0.07807 0.09616 0.05205
O10 -0.09834 -0.12493 0.11031
O11 0.07807 -0.09616 -0.05205
O12 -0.09834 0.12493 -0.11031
O13 0.00113 -0.13085 0.01017
O14 0.04656 0.03754 0.06975
O15 0.00113 0.13085 -0.01017
O16 -0.04891 -0.05156 0.07214
O17 0.04656 -0.03754 -0.06975
O18 -0.04656 -0.03754 -0.06975
O19 -0.01026 -0.26273 -0.04046
O20 -0.01026 0.26273 0.04046
O21 0.09834 0.12493 -0.11031
O22 -0.07807 -0.09616 -0.05205
O23 0.09834 -0.12493 0.11031
O24 -0.07807 0.09616 0.05205
Mn1 0.00587 -0.02240 0.00402
Mn2 0.00587 0.02240 -0.00402
Mn3 -0.01065 0.10593 0.00112
Mn4 -0.01065 -0.10593 -0.00112
Mn5 -0.00587 -0.02240 0.00402
Mn6 -0.00587 0.02240 -0.00402
Mn7 0.01065 0.10593 0.00112
Mn8 0.01065 -0.10593 -0.00112
Ni1 -0.00303 -0.07169 -0.00078
Ni2 -0.00303 0.07169 0.00078
Ni3 0.00303 -0.07169 -0.00078
Ni4 0.00303 0.07169 0.00078
Hg1 0.01176 -0.07642 0.00197
Hg2 0.01176 0.07642 -0.00197
Hg3 -0.01176 -0.07642 0.00197
Hg4 -0.01176 0.07642 -0.00197

strain yz -2%
stress -0.0734 -0.0754 -0.0882 -2.0439 0.0000 0.0000
ε∞ 7.533660 7.530622 6.587831 -0.075318 0.000000 0.000000
O1 0.04313 -0.04628 0.06653
O2 0.01411 -0.12629 -0.00427
O3 -0.04313 -0.04628 0.06653
O4 0.01411 0.12629 0.00427
O5 -0.04313 0.04628 -0.06653
O6 0.05299 -0.04709 -0.07483
O7 -0.02054 0.26384 0.06176
O8 -0.02054 -0.26384 -0.06176
O9 -0.08577 -0.10171 -0.05968
O10 0.08887 0.12200 -0.10371
O11 -0.08577 0.10171 0.05968
O12 0.08887 -0.12200 0.10371
O13 -0.01411 0.12629 0.00427
O14 -0.05299 -0.04709 -0.07483
O15 -0.01411 -0.12629 -0.00427
O16 0.04313 0.04628 -0.06653
O17 -0.05299 0.04709 0.07483
O18 0.05299 0.04709 0.07483
O19 0.02054 0.26384 0.06176
O20 0.02054 -0.26384 -0.06176
O21 -0.08887 -0.12200 0.10371
O22 0.08577 0.10171 0.05968
O23 -0.08887 0.12200 -0.10371
O24 0.08577 -0.10171 -0.05968
Mn1 -0.00402 0.01784 0.00400
Mn2 -0.00402 -0.01784 -0.00400
Mn3 0.01207 -0.11197 0.00114
Mn4 0.01207 0.11197 -0.00114
Mn5 0.00402 0.01784 0.00400
Mn6 0.00402 -0.01784 -0.00400
Mn7 -0.01207 -0.11197 0.00114
Mn8 -0.01207 0.11197 -0.00114
Ni1 0.00027 0.07168 -0.00079
Ni2 0.00027 -0.07168 0.00079
Ni3 -0.00027 0.07168 -0.00079
Ni4 -0.00027 -0.07168 0.00079
Hg1 -0.00610 0.07526 0.00200
Hg2 -0.00610 -0.07526 -0.00200
Hg3 0.00610 0.07526 0.00200
Hg4 0.00610 -0.07526 -0.00200

strain xz +2%
stress -0.1078 -0.0407 -0.0881 0.0002 2.0436 0.0325
ε∞ 7.538624 7.524023 6.586502 0.012388 0.084910 0.005203
O1 0.10593 -0.05169 -0.04906
O2 0.01798 0.00011 -0.08289
O3 0.08932 0.05537 0.03792
O4 -0.01782 -0.00013 -0.08054
O5 -0.10593 0.05169 0.04906
O6 0.09986 -0.04427 0.03254
O7 -0.05833 0.01282 0.09517
O8 0.06259 0.01304 0.09275
O9 0.23060 0.07979 -0.09941
O10 -0.19449 -0.09741 0.00573
O11 -0.21913 0.07902 -0.08333
O12 0.20620 -0.09468 -0.01137
O13 -0.01798 -0.00011 0.08289
O14 0.10869 0.04003 -0.04421
O15 0.01782 0.00013 0.08054
O16 -0.08932 -0.05537 -0.03792
O17 -0.09986 0.04427 -0.03254
O18 -0.10869 -0.04003 0.04421
O19 -0.06259 -0.01304 -0.09275
O20 0.05833 -0.01282 -0.09517
O21 0.19449 0.09741 -0.00573
O22 -0.23060 -0.07979 0.09941
O23 -0.20620 0.09468 0.01137
O24 0.21913 -0.07902 0.08333
Mn1 -0.02103 -0.00267 0.00409
Mn2 0.01919 -0.00722 -0.00392
Mn3 0.10824 0.01437 0.00108
Mn4 -0.10965 0.00835 -0.00117
Mn5 -0.01919 0.00722 0.00392
Mn6 0.02103 0.00267 -0.00409
Mn7 0.10965 -0.00835 0.00117
Mn8 -0.10824 -0.01437 -0.00108
Ni1 -0.07032 0.00165 -0.00071
Ni2 0.07304 0.00164 0.00086
Ni3 -0.07304 -0.00164 -0.00086
Ni4 0.07032 -0.00165 0.00071
Hg1 -0.07867 -0.00834 0.00206
Hg2 0.07301 -0.00951 -0.00191
Hg3 -0.07301 0.00951 0.00191
Hg4 0.07867 0.00834 -0.00206

strain xz -2%
stress -0.1078 -0.0407 -0.0881 0.0002 -2.0436 -0.0325
ε∞ 7.538628 7.524027 6.586506 0.012388 -0.084910 -0.005203
O1 -0.08932 0.05537 0.03792
O2 -0.01782 0.00013 0.08054
O3 -0.10593 -0.05169 -0.04906
O4 0.01798 -0.00011 0.08289
O5 0.08932 -0.05537 -0.03792
O6 -0.10869 0.04003 -0.04421
O7 0.06259 -0.01304 -0.09275
O8 -0.05833 -0.01282 -0.09517
O9 -0.21913 -0.07902 0.08333
O10 0.20620 0.09468 0.01137
O11 0.23060 -0.07979 0.09941
O12 -0.19449 0.09741 -0.00573
O13 0.01782 -0.00013 -0.08054
O14 -0.09986 -0.04427 0.03254
O15 -0.01798 0.00011 -0.08289
O16 0.10593 0.05169 0.04906
O17 0.10869 -0.04003 0.04421
O18 0.09986 0.04427 -0.03254
O19 0.05833 0.01282 0.09517
O20 -0.06259 0.01304 0.09275
O21 -0.20620 -0.09468 -0.01137
O22 0.21913 0.07902 -0.08333
O23 0.19449 -0.09741 0.00573
O24 -0.23060 0.07979 -0.09941
Mn1 0.01919 0.00722 0.00392
Mn2 -0.02103 0.00267 -0.00409
Mn3 -0.10965 -0.00835 0.00117
Mn4 0.10824 -0.01437 -0.00108
Mn5 0.02103 -0.00267 0.00409
Mn6 -0.01919 -0.00722 -0.00392
Mn7 -0.10824 0.01437 0.00108
Mn8 0.10965 0.00835 -0.00117
Ni1 0.07304 -0.00164 -0.00086
Ni2 -0.07033 -0.00165 0.00071
Ni3 0.07033 0.00165 -0.00071
Ni4 -0.07304 0.00164 0.00086
Hg1 0.07301 0.00951 0.00191
Hg2 -0.07867 0.00834 -0.00206
Hg3 0.07867 -0.00834 0.00206
Hg4 -0.07301 -0.00951 -0.00191

strain xy +2%
stress -0.0618 -0.0531 -0.0525 0.0034 0.0327 2.0929
ε∞ 7.542039 7.528666 6.588640 0.011845 0.006506 0.117388
O1 -0.00732 0.03148 -0.05149
O2 -0.02108 -0.08620 -0.00239
O3 -0.00243 -0.02887 0.04820
O4 0.03241 -0.08662 0.00853
O5 0.00732 -0.03148 0.05149
O6 0.03556 -0.07853 -0.05400
O7 0.00391 0.12220 0.03850
O8 -0.01009 0.12237 0.03230
O9 -0.00029 0.09169 0.06365
O10 0.02774 0.09926 -0.09814
O11 -0.00416 0.08926 0.06465
O12 -0.03237 0.09809 -0.10110
O13 0.02108 0.08620 0.00239
O14 0.03022 0.07581 0.05175
O15 -0.03241 0.08662 -0.00853
O16 0.00243 0.02887 -0.04820
O17 -0.03556 0.07853 0.05400
O18 -0.03022 -0.07581 -0.05175
O19 0.01009 -0.12237 -0.03230
O20 -0.00391 -0.12220 -0.03850
O21 -0.02774 -0.09926 0.09814
O22 0.00029 -0.09169 -0.06365
O23 0.03237 -0.09809 0.10110
O24 0.00416 -0.08926 -0.06465
Mn1 -0.10331 -0.00157 0.00044
Mn2 0.09918 -0.00916 -0.00059
Mn3 -0.10934 -0.03379 -0.00029
Mn4 0.11018 -0.04218 0.00049
Mn5 -0.09918 0.00916 0.00059
Mn6 0.10331 0.00157 -0.00044
Mn7 -0.11018 0.04218 -0.00049
Mn8 0.10934 0.03379 0.00029
Ni1 0.04848 0.06623 0.00227
Ni2 -0.05423 0.06798 -0.00231
Ni3 0.05423 -0.06798 0.00231
Ni4 -0.04848 -0.06623 -0.00227
Hg1 0.04535 -0.13138 0.00360
Hg2 -0.04055 -0.13164 -0.00355
Hg3 0.04055 0.13164 0.00355
Hg4 -0.04535 0.13138 -0.00360

strain xy -2%
stress -0.0618 -0.0531 -0.0525 0.0034 -0.0327 -2.0929
ε∞ 7.542038 7.528665 6.588637 0.011845 -0.006506 -0.117388
O1 0.00243 -0.02887 0.04820
O2 0.03241 0.08662 -0.00853
O3 0.00732 0.03148 -0.05149
O4 -0.02108 0.08620 0.00239
O5 -0.00243 0.02887 -0.04820
O6 -0.03022 0.07581 0.05175
O7 -0.01009 -0.12237 -0.03230
O8 0.00391 -0.12220 -0.03850
O9 -0.00416 -0.08926 -0.06465
O10 -0.03237 -0.09809 0.10110
O11 -0.00029 -0.09169 -0.06365
O12 0.02774 -0.09926 0.09814
O13 -0.03241 -0.08662 0.00853
O14 -0.03556 -0.07853 -0.05400
O15 0.02108 -0.08620 -0.00239
O16 -0.00732 -0.03148 0.05149
O17 0.03022 -0.07581 -0.05175
O18 0.03556 0.07853 0.05400
O19 -0.00391 0.12220 0.03850
O20 0.01009 0.12237 0.03230
O21 0.03237 0.09809 -0.10110
O22 0.00416 0.08926 0.06465
O23 -0.02774 0.09926 -0.09814
O24 0.00029 0.09169 0.06365
Mn1 0.09918 0.00916 0.00059
Mn2 -0.10331 0.00157 -0.00044
Mn3 0.11018 0.04218 -0.00049
Mn4 -0.10934 0.03379 0.00029
Mn5 0.10331 -0.00157 0.00044
Mn6 -0.09918 -0.00916 -0.00059
Mn7 0.10934 -0.03379 -0.00029
Mn8 -0.11018 -0.04218 0.00049
Ni1 -0.05423 -0.06798 0.00231
Ni2 0.04848 -0.06623 -0.00227
Ni3 -0.04848 0.06623 0.00227
Ni4 0.05423 0.06798 -0.00231
Hg1 -0.04055 0.13164 0.00355
Hg2 0.04535 0.13138 -0.00359
Hg3 -0.04535 -0.13138 0.00359
Hg4 0.04055 -0.13164 -0.00355
```

For the strain xx, ε∞ xx has the slope (7.709732 − 7.376074)/0.02 = 16.6829. The slope of the inverse is −ε∞⁻¹ (slope) ε∞⁻¹. Here and for the indices, ε∞ is the unstrained one of the permittivity's run, from a mesh of 6×6×2, whose xx, yy, zz, yz, xz and xy are 7.5388, 7.5388, 6.6160, 0.0000, 0.0000, 0.0000. With the light's pairs xx, yy, zz, yz, xz and xy as rows and the strains as columns, and averaged over the symmetry, p with the atoms held is:

```
-0.293  -0.086  -0.077  -0.004   0.000   0.000
-0.086  -0.293  -0.077   0.004   0.000   0.000
-0.083  -0.083  -0.162   0.000   0.000   0.000
-0.006   0.006   0.000  -0.086   0.000   0.000
 0.000   0.000   0.000   0.000  -0.086  -0.006
 0.000   0.000   0.000   0.000  -0.004  -0.103
```

The strain's forces shift the atoms by the inverse of the force constants times those forces, and the Raman tensors turn the shifts into a further change of ε∞, 4π/V times their product. That adds:

```
-0.008  -0.025   0.055  -0.013   0.000   0.000
-0.025  -0.008   0.055   0.013   0.000   0.000
 0.021   0.021  -0.008   0.000   0.000   0.000
-0.005   0.005   0.000   0.080   0.000   0.000
 0.000   0.000   0.000   0.000   0.080  -0.005
 0.000   0.000   0.000   0.000  -0.013   0.009
```

So the whole tensor is:

```
-0.301  -0.111  -0.021  -0.016   0.000   0.000
-0.111  -0.301  -0.021   0.016   0.000   0.000
-0.062  -0.062  -0.170   0.000   0.000   0.000
-0.011   0.011   0.000  -0.006   0.000   0.000
 0.000   0.000   0.000   0.000  -0.006  -0.011
 0.000   0.000   0.000   0.000  -0.016  -0.095
```

The strain xx was repeated from a mesh of 7×7×2, which returned these values of ε∞ for its two senses:

```
7.717550 7.593057 6.658424 0.003412 0.000000 0.000000
7.383390 7.494330 6.581979 -0.002722 0.000000 0.000000
```

Its largest entry is p₁₁ = -0.301. The entries with the atoms held miss the crystal's symmetry by up to 0.0014, the tests of the frequencies move the ions' part by up to 0.0000, and an error of 1% in every Raman tensor, half of the largest change that the finer mesh made in a tensor's square, by up to 0.0011. That repeat moves its column by up to 0.0036. In quadrature, and rounded up, that is ±0.005. The cutoff and the size of the strains weren't tested.

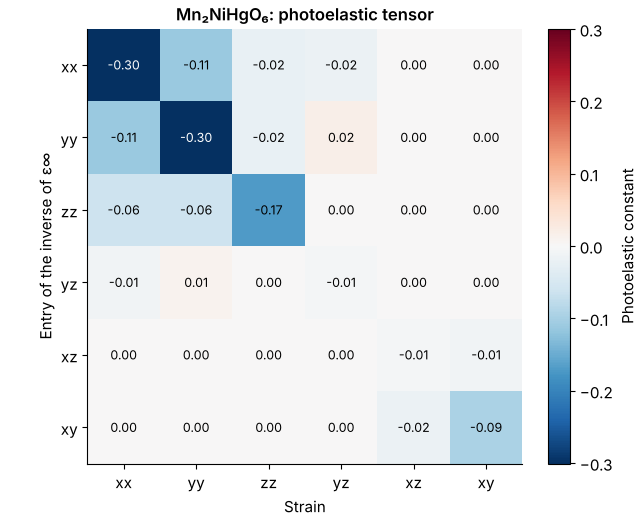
The photoelastic constants of polymorph S2 of Mn2NiHgO6, with the atoms free: the change of each entry of the inverse of ε∞ for each strain.

The same stresses and forces give the elastic constants in GPa, with the atoms free:

```
249.1  107.3  108.8    8.6    0.0    0.0
107.3  249.1  108.8   -8.6    0.0    0.0
108.8  108.8  222.8    0.0    0.0    0.0
  8.6   -8.6    0.0   25.9    0.0    0.0
  0.0    0.0    0.0    0.0   25.9    8.6
  0.0    0.0    0.0    0.0    8.6   70.9
```

Their inverse gives the strains for a pressure of 1 GPa as -0.2046, -0.2046, -0.2491, 0.0000, 0.0000, 0.0000%. Through p, ε∞ then changes by -0.05093, -0.05093 and -0.02967 along x, y and z, and over 2n that is -0.00927, -0.00927 and -0.00577 in the index for each GPa.

Sound bends light in proportion to n⁶p²/ρv³. The density ρ is 7068 kg/m³, and the speed v of a compression along each axis, taken as √(C/ρ) with that axis's own constant, is 5936, 5936 and 5614 m/s. With the light's polarisation as rows and the sound's direction as columns, the figures in 10⁻¹⁵ s³/kg are:

```
26.18   3.59   0.16
 3.59  26.18   0.16
 0.76   0.76   6.65
```

That leaves out the coupling to shear waves along an axis of low symmetry.

The error bars are numerical, and rounded up. They leave out the functional's own error, which is usually the larger, and all effects of temperature.




These are this log's own runs. The modes and the unstrained crystal's tensors are from those of the earlier logs, whose wall times name their builds.

```
Our DFT code, r²SCAN+rVV10+U with spin, the stress and forces of a strained cell: 40 atoms (R-3c at rest), 8×8×2 k-points, 500 eV, 25 s (median of 12 runs) on one NVIDIA H100 GPU
Our DFT code, HSE06 with spin, ε∞ of a strained cell: 40 atoms (R-3c at rest), 5×5×1 k-points, 500 eV, 6.8 min (median of 12 runs) on one NVIDIA H100 GPU
Our DFT code, HSE06 with spin, ε∞ of a strained cell, from a finer mesh: 40 atoms (R-3c at rest), 7×7×2 k-points, 500 eV, 110.3 min (median of 2 runs) on one NVIDIA H100 GPU
```

Further known sources of error: an incomplete relaxation.
